# Piezoelectricity, polarisation and second harmonics: LiPa2Cr6CuO24, polymorph S134

The nominal charges in LiPa2Cr6CuO24 are Li +1, Pa +5, Cr +6, Cu +1 and O -2.

## Strained cells

The point group 1 has no inversion centre, so a strain can polarise the crystal. The relaxed cell was strained in each of the six ways, in both senses, with the atoms held at their fractional places. Each cell gave its polarisation as a Berry phase, its stress and its forces, in r²SCAN+rVV10 in our DFT code, on a mesh of 7×5×5 k-points. Shears are engineering strains, and a positive stress is a tension. The phases are along the cell's three vectors, in cycles, and only their changes mean anything. For each cell our DFT code printed the axis, the mesh, and the electronic, ionic and total phases, and returned the stress in GPa, as xx, yy, zz, yz, xz and xy, and the forces in eV/Å:

```
strain xx +1%
b1 7×5×5 0.42196776 131.52840881 131.95037657
b2 7×5×5 0.35910225 145.71912888 146.07823113
b3 7×5×5 -0.07522263 144.07464006 143.99941744
stress 3.1328 1.2779 0.9344 0.0085 -0.0261 0.0778
Li1 -0.00943 0.01825 -0.00598
O1 0.21188 -0.18479 -0.06060
O2 0.01850 0.04849 0.02956
O3 -0.01862 -0.03981 -0.00173
O4 -0.20102 0.14488 0.04812
O5 -0.02663 0.03834 -0.05458
O6 0.03214 -0.02486 0.01856
O7 0.01086 -0.01107 0.00644
O8 -0.00980 0.01219 -0.00721
O9 -0.02929 0.01219 0.01701
O10 -0.07330 0.00727 0.00671
O11 0.08251 -0.01355 -0.00930
O12 0.02993 -0.00686 -0.02761
O13 -0.14631 0.04511 0.10708
O14 -0.45501 -0.13368 0.00456
O15 -0.37032 0.02015 -0.12980
O16 -0.20140 0.00447 0.14413
O17 0.06504 0.00688 -0.05055
O18 -0.19137 -0.11433 -0.01549
O19 0.17197 -0.05630 -0.10967
O20 0.19413 0.11339 0.01486
O21 0.19078 -0.00517 -0.14978
O22 -0.06522 -0.00454 0.05510
O23 0.55644 0.17274 0.00199
O24 0.36358 -0.02872 0.13683
Cr1 0.13429 -0.05242 0.36700
Cr2 -0.12378 0.04617 -0.37033
Cr3 -0.33221 -0.34222 0.01554
Cr4 0.04393 0.36284 0.08249
Cr5 -0.05323 -0.37619 -0.06366
Cr6 0.23408 0.36224 -0.01187
Cu1 -0.01458 -0.03574 0.01033
Pa1 -0.00080 -0.11300 -0.04325
Pa2 -0.01776 0.12768 0.04515

strain xx -1%
b1 7×5×5 0.42313306 131.52840881 131.95154187
b2 7×5×5 0.36096503 145.71912888 146.08009391
b3 7×5×5 -0.07476485 144.07464006 143.99987522
stress -3.3102 -1.3738 -0.9994 -0.0067 0.0308 -0.0910
Li1 0.01019 -0.02059 0.00673
O1 -0.21518 0.19293 0.06322
O2 -0.01863 -0.04977 -0.03016
O3 0.01913 0.04097 0.00185
O4 0.20680 -0.15259 -0.05065
O5 0.02691 -0.03937 0.05727
O6 -0.03221 0.02642 -0.02072
O7 -0.00997 0.01059 -0.00708
O8 0.00924 -0.01185 0.00812
O9 0.03112 -0.01371 -0.01589
O10 0.07673 -0.01109 -0.00499
O11 -0.08610 0.01736 0.00877
O12 -0.03114 0.00775 0.02616
O13 0.15866 -0.05060 -0.11455
O14 0.48999 0.14438 -0.00294
O15 0.39965 -0.02259 0.14405
O16 0.21289 -0.00540 -0.15459
O17 -0.06953 -0.00817 0.05009
O18 0.20144 0.12152 0.01612
O19 -0.18522 0.06208 0.11740
O20 -0.20455 -0.12068 -0.01607
O21 -0.20026 0.00577 0.15954
O22 0.06948 0.00669 -0.05353
O23 -0.59699 -0.18948 -0.00143
O24 -0.38956 0.03171 -0.15052
Cr1 -0.15131 0.05997 -0.39858
Cr2 0.13604 -0.05299 0.40175
Cr3 0.36622 0.36820 -0.01321
Cr4 -0.04446 -0.38960 -0.08805
Cr5 0.05308 0.40326 0.06964
Cr6 -0.26347 -0.38859 0.00630
Cu1 0.01126 0.04340 -0.01208
Pa1 0.00111 0.12142 0.04674
Pa2 0.01863 -0.13735 -0.04868

strain yy +1%
b1 7×5×5 0.42281519 131.52840881 131.95122401
b2 7×5×5 0.36176258 145.71912888 146.08089145
b3 7×5×5 -0.07309755 144.07464006 144.00154251
stress 1.2797 2.7176 1.3718 -0.0728 0.0168 -0.1529
Li1 -0.00100 -0.00279 -0.00606
O1 0.19009 -0.25500 -0.06551
O2 0.04010 0.32841 0.23933
O3 -0.03398 -0.27416 -0.16372
O4 -0.23021 0.23018 0.05942
O5 -0.04273 0.32240 -0.20423
O6 0.03954 -0.28031 0.14682
O7 0.01867 0.02856 0.10636
O8 -0.02293 -0.03171 -0.11456
O9 -0.01111 0.17018 -0.05685
O10 -0.06963 -0.28510 0.23133
O11 0.08668 0.26040 -0.22256
O12 0.00526 -0.17977 0.06639
O13 -0.05448 0.01477 0.09278
O14 -0.11773 -0.06624 -0.00047
O15 -0.00226 -0.01217 0.02509
O16 0.01708 0.03170 -0.02396
O17 0.01902 -0.00921 -0.08062
O18 -0.08096 -0.08076 -0.02427
O19 0.05904 -0.01670 -0.09125
O20 0.08705 0.08170 0.02419
O21 -0.01112 -0.02952 0.01642
O22 -0.02644 0.00856 0.07803
O23 0.14299 0.08241 0.00325
O24 -0.00148 0.01084 -0.02714
Cr1 -0.07022 0.12369 -0.41330
Cr2 0.05239 -0.17017 0.37712
Cr3 0.12121 -0.13292 -0.10007
Cr4 0.04722 -0.09947 0.14370
Cr5 -0.03010 0.05974 -0.11862
Cr6 -0.11199 0.12765 0.08639
Cu1 0.00757 0.02735 0.00694
Pa1 -0.06534 -0.00622 0.16004
Pa2 0.04980 0.02366 -0.15040

strain yy -1%
b1 7×5×5 0.42229914 131.52840881 131.95070795
b2 7×5×5 0.35823962 145.71912888 146.07736849
b3 7×5×5 -0.07677457 144.07464006 143.99786549
stress -1.3718 -2.8460 -1.4568 0.0858 -0.0161 0.1703
Li1 -0.00027 0.00449 0.00662
O1 -0.20301 0.26350 0.06738
O2 -0.04244 -0.34103 -0.25386
O3 0.03576 0.28463 0.17558
O4 0.24908 -0.23427 -0.06087
O5 0.04541 -0.33558 0.21862
O6 -0.04112 0.29264 -0.15913
O7 -0.01925 -0.02451 -0.10571
O8 0.02398 0.02747 0.11384
O9 0.01178 -0.17942 0.06565
O10 0.07636 0.30437 -0.25034
O11 -0.09446 -0.28032 0.24221
O12 -0.00483 0.18915 -0.07646
O13 0.05414 -0.01154 -0.09657
O14 0.11806 0.05991 0.00241
O15 0.00157 0.01295 -0.02515
O16 -0.01695 -0.03302 0.02414
O17 -0.02149 0.00660 0.08107
O18 0.08357 0.08215 0.02465
O19 -0.05885 0.01319 0.09485
O20 -0.08882 -0.08225 -0.02526
O21 0.01119 0.03029 -0.01651
O22 0.02921 -0.00471 -0.07671
O23 -0.14597 -0.08145 -0.00246
O24 0.00369 -0.01154 0.02772
Cr1 0.07685 -0.14128 0.44321
Cr2 -0.05965 0.19181 -0.40512
Cr3 -0.13385 0.13689 0.11029
Cr4 -0.05160 0.10765 -0.15760
Cr5 0.03162 -0.06678 0.13245
Cr6 0.12186 -0.12992 -0.09915
Cu1 -0.00851 -0.03138 -0.01028
Pa1 0.07068 0.00328 -0.16482
Pa2 -0.05375 -0.02191 0.15534

strain zz +1%
b1 7×5×5 0.42190536 131.52840881 131.95031417
b2 7×5×5 0.35936585 145.71912888 146.07849473
b3 7×5×5 -0.07656984 144.07464006 143.99807023
stress 0.9351 1.3632 3.1264 0.2123 0.0665 0.1586
Li1 0.00235 -0.00034 0.01500
O1 0.01785 -0.00623 -0.01515
O2 0.03811 0.23627 0.24488
O3 -0.04287 -0.24287 -0.20487
O4 -0.04075 -0.01268 0.00631
O5 -0.04215 0.25351 -0.24760
O6 0.04513 -0.25637 0.20775
O7 0.07365 0.14458 0.45607
O8 -0.07798 -0.15290 -0.44148
O9 0.00831 0.22848 -0.13294
O10 -0.01045 -0.00701 0.10961
O11 0.01043 0.01599 -0.10854
O12 -0.01432 -0.23377 0.14462
O13 -0.00449 0.00679 0.05735
O14 0.00411 0.02673 0.00043
O15 -0.13522 0.01536 -0.03787
O16 -0.13731 -0.00383 0.12624
O17 0.01518 -0.04246 -0.26551
O18 0.01581 0.02296 0.00609
O19 0.01333 -0.01065 -0.05949
O20 -0.01595 -0.02416 -0.00376
O21 0.12939 0.00260 -0.14200
O22 -0.02785 0.03658 0.24528
O23 0.03110 0.00672 0.00531
O24 0.14824 -0.01956 0.05121
Cr1 -0.07385 -0.19183 0.00810
Cr2 0.06093 0.20136 0.02950
Cr3 0.08665 0.35996 0.00648
Cr4 -0.05695 -0.40996 -0.24120
Cr5 0.06172 0.42469 0.20900
Cr6 -0.09168 -0.35818 0.00123
Cu1 -0.00284 -0.01454 -0.01846
Pa1 0.09560 0.06295 0.07729
Pa2 -0.08326 -0.05821 -0.08884

strain zz -1%
b1 7×5×5 0.42326147 131.52840881 131.95167028
b2 7×5×5 0.36073385 145.71912888 146.07986273
b3 7×5×5 -0.07326120 144.07464006 144.00137887
stress -0.9987 -1.4659 -3.3197 -0.2338 -0.0645 -0.1737
Li1 -0.00436 0.00063 -0.01627
O1 -0.01828 0.00710 0.01300
O2 -0.03967 -0.24884 -0.24907
O3 0.04579 0.25813 0.20192
O4 0.04306 0.01274 -0.00458
O5 0.04521 -0.26657 0.25412
O6 -0.04944 0.27113 -0.20765
O7 -0.08030 -0.15709 -0.48969
O8 0.08517 0.16554 0.47304
O9 -0.00535 -0.24199 0.12625
O10 0.00938 0.00681 -0.11029
O11 -0.00936 -0.01707 0.11050
O12 0.01262 0.24699 -0.13892
O13 0.00417 -0.00749 -0.05747
O14 -0.00448 -0.03123 0.00110
O15 0.13517 -0.01512 0.03277
O16 0.14360 0.00341 -0.12830
O17 -0.01166 0.05256 0.29075
O18 -0.01599 -0.02360 -0.00801
O19 -0.01336 0.01127 0.05962
O20 0.01659 0.02525 0.00493
O21 -0.13579 -0.00267 0.14538
O22 0.02495 -0.04536 -0.26798
O23 -0.03085 -0.00639 -0.00418
O24 -0.14770 0.01943 -0.04655
Cr1 0.08280 0.20330 -0.00714
Cr2 -0.07035 -0.21338 -0.03423
Cr3 -0.09499 -0.38899 -0.01986
Cr4 0.06161 0.43829 0.27123
Cr5 -0.06803 -0.45498 -0.23431
Cr6 0.09757 0.38776 0.00813
Cu1 0.00386 0.01598 0.01936
Pa1 -0.09533 -0.05867 -0.08673
Pa2 0.08372 0.05317 0.09918

strain yz +2%
b1 7×5×5 0.42336002 131.52840881 131.95176884
b2 7×5×5 0.35992571 145.71912888 146.07905459
b3 7×5×5 -0.07734518 144.07464006 143.99729489
stress 0.0000 -0.2189 0.3553 2.3875 0.3642 0.1575
Li1 -0.01469 -0.00692 0.04288
O1 0.08524 -0.10611 -0.04927
O2 0.05634 0.45046 0.43381
O3 -0.04482 -0.38103 -0.41615
O4 -0.09302 0.10800 0.04063
O5 0.09300 -0.46320 0.47605
O6 -0.08065 0.40635 -0.46336
O7 0.07786 0.21234 0.40815
O8 -0.08315 -0.21307 -0.40541
O9 -0.00574 -0.32340 0.31697
O10 0.04181 0.27313 -0.15810
O11 -0.04882 -0.24865 0.13976
O12 0.01782 0.32930 -0.32238
O13 0.00300 0.02764 0.00987
O14 0.02658 0.00416 0.01282
O15 0.06484 0.01645 0.06228
O16 0.02447 0.00790 -0.03217
O17 0.00371 -0.11937 -0.23383
O18 0.05586 0.02903 0.02165
O19 0.00361 -0.03421 -0.00927
O20 -0.06143 -0.03340 -0.02585
O21 -0.02903 -0.01677 0.03838
O22 -0.01530 0.11860 0.22619
O23 -0.02254 -0.00568 0.00532
O24 -0.06583 -0.01780 -0.05924
Cr1 -0.05630 -0.67252 -0.35387
Cr2 0.05481 0.60773 0.36201
Cr3 0.13060 -0.32671 0.67549
Cr4 -0.19035 0.22430 -0.89218
Cr5 0.16772 -0.17144 0.88337
Cr6 -0.13624 0.29929 -0.67222
Cu1 0.02395 0.02080 -0.05094
Pa1 0.14998 0.01797 -0.11712
Pa2 -0.13331 -0.01314 0.10573

strain yz -2%
b1 7×5×5 0.42178643 131.52840881 131.95019524
b2 7×5×5 0.35995785 145.71912888 146.07908672
b3 7×5×5 -0.07276155 144.07464006 144.00187851
stress -0.0310 0.0989 -0.5370 -2.3818 -0.3789 -0.1649
Li1 0.01297 0.00902 -0.04258
O1 -0.08857 0.11058 0.04811
O2 -0.06282 -0.49132 -0.47132
O3 0.05046 0.41808 0.45148
O4 0.09822 -0.11140 -0.03975
O5 -0.08487 0.42063 -0.43966
O6 0.07488 -0.36568 0.42804
O7 -0.08367 -0.21339 -0.43404
O8 0.08975 0.21446 0.43203
O9 0.00489 0.28807 -0.28853
O10 -0.04430 -0.24999 0.14071
O11 0.05057 0.22637 -0.12304
O12 -0.01510 -0.29356 0.29225
O13 -0.00251 -0.02630 -0.01310
O14 -0.02695 -0.00857 -0.01088
O15 -0.06469 -0.01544 -0.06579
O16 -0.02267 -0.00854 0.03039
O17 -0.00454 0.12553 0.25816
O18 -0.05731 -0.03116 -0.01939
O19 -0.00426 0.03273 0.01254
O20 0.06264 0.03530 0.02310
O21 0.02628 0.01713 -0.03576
O22 0.01701 -0.12379 -0.24910
O23 0.02228 0.00644 -0.00499
O24 0.06835 0.01696 0.06370
Cr1 0.06605 0.68943 0.40036
Cr2 -0.06485 -0.62096 -0.40860
Cr3 -0.14355 0.28565 -0.66926
Cr4 0.18921 -0.17354 0.88497
Cr5 -0.17019 0.12262 -0.87584
Cr6 0.14678 -0.25770 0.66403
Cu1 -0.02391 -0.02154 0.05060
Pa1 -0.15876 -0.01304 0.11545
Pa2 0.14316 0.00696 -0.10425

strain xz +2%
b1 7×5×5 0.42226024 131.52840881 131.95066905
b2 7×5×5 0.36004375 145.71912888 146.07917262
b3 7×5×5 -0.07454996 144.07464006 144.00009010
stress -0.1056 0.0179 0.0936 0.3721 1.7166 0.0507
Li1 -0.00574 0.00225 0.00539
O1 -0.10101 0.06782 0.07869
O2 0.04685 0.05949 0.07385
O3 -0.03398 -0.03685 -0.04916
O4 0.09831 -0.05816 -0.08409
O5 -0.07711 0.08913 -0.07369
O6 0.05628 -0.06549 0.06791
O7 0.03404 0.03187 0.08544
O8 -0.03166 -0.03189 -0.08406
O9 -0.01591 -0.04978 0.05314
O10 0.00129 -0.00054 0.01460
O11 -0.00134 -0.01082 -0.00123
O12 0.02199 0.06403 -0.06803
O13 0.08781 -0.05569 -0.01678
O14 -0.00967 0.01909 -0.04322
O15 -0.41257 0.03319 -0.21685
O16 0.38065 -0.00062 -0.30467
O17 -0.05966 -0.04375 -0.12233
O18 0.00644 0.03773 0.00156
O19 -0.09977 0.06111 0.03147
O20 -0.00261 -0.03188 -0.00678
O21 -0.38039 -0.00152 0.33206
O22 0.05116 0.04257 0.11536
O23 0.00979 -0.02078 0.06409
O24 0.41198 -0.04393 0.22082
Cr1 0.88910 -0.05822 -0.23706
Cr2 -0.89341 0.05905 0.17716
Cr3 -0.03926 0.09316 0.30137
Cr4 0.05131 -0.19699 -0.05302
Cr5 -0.02857 0.15576 0.06986
Cr6 0.05114 -0.10387 -0.30028
Cu1 0.00011 -0.00712 -0.02635
Pa1 -0.11635 -0.00599 0.07122
Pa2 0.11076 0.00765 -0.07635

strain xz -2%
b1 7×5×5 0.42290276 131.52840881 131.95131158
b2 7×5×5 0.36001310 145.71912888 146.07914198
b3 7×5×5 -0.07527480 144.07464006 143.99936527
stress 0.0085 -0.0480 -0.1682 -0.3707 -1.6913 -0.0445
Li1 0.00464 -0.00200 -0.00466
O1 0.10144 -0.06614 -0.08033
O2 -0.04770 -0.06033 -0.07457
O3 0.03517 0.03797 0.05025
O4 -0.09737 0.05666 0.08501
O5 0.07620 -0.09055 0.07382
O6 -0.05527 0.06694 -0.06569
O7 -0.03397 -0.03496 -0.08232
O8 0.03211 0.03498 0.08114
O9 0.02019 0.04855 -0.06041
O10 -0.00226 -0.00146 -0.01109
O11 0.00236 0.01223 -0.00088
O12 -0.02542 -0.06304 0.07432
O13 -0.08843 0.05455 0.01526
O14 0.00800 -0.02153 0.04791
O15 0.44064 -0.03321 0.22151
O16 -0.35150 -0.00206 0.28239
O17 0.05400 0.04331 0.12657
O18 -0.01043 -0.03822 0.00142
O19 0.09888 -0.05923 -0.02974
O20 0.00717 0.03271 0.00329
O21 0.35223 0.00378 -0.30674
O22 -0.04480 -0.04059 -0.11722
O23 -0.00658 0.01998 -0.06639
O24 -0.43929 0.04483 -0.22658
Cr1 -0.88012 0.06505 0.18298
Cr2 0.88319 -0.06511 -0.12518
Cr3 0.03736 -0.09633 -0.30893
Cr4 -0.04520 0.19661 0.04769
Cr5 0.02226 -0.15554 -0.06475
Cr6 -0.05166 0.10741 0.30474
Cu1 -0.00143 0.00754 0.02267
Pa1 0.10273 -0.00996 -0.04946
Pa2 -0.09714 0.00717 0.05401

strain xy +2%
b1 7×5×5 0.41761688 131.52840881 131.94602569
b2 7×5×5 0.35925337 145.71912888 146.07838224
b3 7×5×5 -0.07311550 144.07464006 144.00152457
stress 0.0839 -0.3907 0.3109 0.1560 0.0534 2.4498
Li1 0.06164 0.02538 0.00504
O1 -0.40264 0.42333 0.10582
O2 0.09429 0.08647 0.05967
O3 -0.08946 -0.07136 -0.02169
O4 0.35335 -0.39700 -0.08672
O5 0.04358 -0.09883 0.08490
O6 -0.03166 0.07346 -0.08430
O7 -0.02611 0.01696 0.03736
O8 0.02581 -0.02865 -0.05444
O9 0.03563 -0.00574 0.01707
O10 0.00083 0.01283 -0.04362
O11 -0.00758 -0.00353 0.03944
O12 -0.03884 0.00245 -0.01922
O13 0.25345 -0.12656 -0.16851
O14 -0.30440 -0.14214 0.02306
O15 0.02332 -0.04084 -0.00585
O16 -0.06218 -0.04101 0.04564
O17 0.01666 0.01427 -0.07981
O18 -0.33558 -0.24422 -0.00461
O19 -0.28560 0.14685 0.16785
O20 0.34405 0.23998 0.00426
O21 0.06333 0.04476 -0.05132
O22 -0.01680 -0.00873 0.08857
O23 0.33249 0.18330 -0.01233
O24 -0.04246 0.03756 -0.00531
Cr1 -0.15807 -0.23274 0.03391
Cr2 0.16469 0.21344 -0.02866
Cr3 -0.67363 0.31181 0.19309
Cr4 0.90822 0.11748 -0.22953
Cr5 -0.91290 -0.07564 0.20769
Cr6 0.74972 -0.32641 -0.21200
Cu1 -0.10174 -0.07750 -0.02839
Pa1 -0.19045 -0.03620 0.07310
Pa2 0.20901 0.00680 -0.05009

strain xy -2%
b1 7×5×5 0.42775417 131.52840881 131.95616298
b2 7×5×5 0.36084205 145.71912888 146.07997093
b3 7×5×5 -0.07677522 144.07464006 143.99786485
stress -0.2537 0.2558 -0.3529 -0.1662 -0.0423 -2.4510
Li1 -0.06181 -0.03093 -0.00466
O1 0.37142 -0.38812 -0.09504
O2 -0.09411 -0.08523 -0.06199
O3 0.08984 0.07075 0.02381
O4 -0.32206 0.36937 0.07718
O5 -0.04376 0.09636 -0.08293
O6 0.03253 -0.07130 0.08406
O7 0.02702 -0.01221 -0.03735
O8 -0.02683 0.02304 0.05386
O9 -0.03363 0.00521 -0.01725
O10 0.00865 -0.02406 0.04007
O11 -0.00295 0.01510 -0.03486
O12 0.03760 -0.00256 0.02014
O13 -0.23670 0.12156 0.14951
O14 0.32548 0.13748 -0.02236
O15 -0.02794 0.04336 0.00586
O16 0.05786 0.03869 -0.04455
O17 -0.02408 -0.02128 0.07945
O18 0.35908 0.25909 0.00633
O19 0.26669 -0.14122 -0.14924
O20 -0.36684 -0.25337 -0.00654
O21 -0.05864 -0.04247 0.05008
O22 0.02383 0.01659 -0.08784
O23 -0.35643 -0.18739 0.01385
O24 0.04858 -0.04046 0.00595
Cr1 0.15522 0.22876 -0.03064
Cr2 -0.16354 -0.20830 0.02431
Cr3 0.66928 -0.27286 -0.18922
Cr4 -0.91587 -0.17024 0.21664
Cr5 0.91915 0.12879 -0.19418
Cr6 -0.74466 0.28230 0.20391
Cu1 0.10207 0.08863 0.02618
Pa1 0.19654 0.05443 -0.09005
Pa2 -0.21099 -0.02749 0.06756
```

A change of one cycle is a polarisation of one electron's charge times that vector over the volume. For the strain yy the phases change by 0.00052, 0.00352, 0.00368 over 2%. Multiplying by the unstrained vectors, dividing by 448.55 Å³ and by the strain, and taking 1 e/Å² as 16.022 C/m² gives -0.005, 0.033, 0.059 C/m² along x, y and z. Here and below a 3×6 matrix has the polarisation along x, y and z as rows and the strains xx, yy, zz, yz, xz and xy as columns. With the atoms held, and averaged over the symmetry, the piezoelectric tensor e in C/m² is:

```
-0.008  -0.005  -0.009   0.010  -0.004  -0.052
-0.026   0.033  -0.002   0.013  -0.002  -0.023
-0.007   0.059  -0.053  -0.037   0.006   0.029
```

Real atoms don't stay put. The strain's forces on them, Λ, shift them by Φ⁻¹Λ, where Φ is the force constants, and the Born charges turn those shifts into a polarisation. The shifts, in Å for a strain of 1, are the following for one atom of each site, along x, y and z:

| Site | xx | yy | zz | yz | xz | xy |
| --- | --- | --- | --- | --- | --- | --- |
| Li1 | -0.07 1.35 -0.37 | -0.51 1.18 0.06 | -0.18 0.40 1.26 | 0.31 -0.40 0.88 | 0.23 -0.62 0.11 | 0.14 0.41 -0.04 |
| O1 | -0.81 0.69 -0.95 | 0.86 -0.03 -0.83 | 1.08 0.76 0.35 | -0.33 0.26 -0.33 | -1.58 -0.88 -0.03 | 0.41 -0.17 -0.97 |
| O2 | -0.17 0.29 -0.29 | -1.60 3.25 -0.39 | -1.85 1.90 1.73 | 0.42 1.03 1.18 | 1.73 -0.66 0.03 | 0.07 -0.99 0.16 |
| O3 | -0.30 -0.34 0.48 | 1.66 -2.61 0.13 | 1.24 -1.76 -0.52 | -0.44 -0.49 -1.20 | -1.42 0.86 -0.18 | -0.29 0.79 0.03 |
| O4 | 0.12 -1.00 0.87 | -1.89 -0.93 0.27 | -1.08 -1.25 -0.47 | 0.45 -0.39 -0.11 | 1.25 0.59 -0.15 | -0.96 -0.21 0.68 |
| O5 | -0.57 1.87 -0.32 | 1.29 3.48 1.99 | 0.58 1.12 -0.27 | 0.37 -0.05 1.10 | -2.17 0.13 -0.49 | 1.59 -1.07 -0.08 |
| O6 | 0.51 -2.16 0.03 | -1.00 -3.15 -1.63 | -0.92 -1.81 -1.23 | -0.68 -0.17 -1.24 | 1.84 -0.12 0.43 | -1.73 0.77 -0.20 |
| O7 | 2.01 1.01 -0.81 | -0.46 -1.83 1.38 | 0.32 -1.37 1.24 | 0.11 -0.12 0.76 | 1.91 1.05 -0.59 | 1.05 0.63 -0.12 |
| O8 | -1.72 -0.81 0.54 | 0.70 1.64 -1.32 | -0.08 2.26 -2.43 | -0.09 0.27 -0.89 | -2.00 -1.05 0.50 | -0.84 -0.48 0.02 |
| O9 | -1.08 1.80 0.43 | 0.26 2.19 0.95 | 0.43 1.45 0.91 | -0.42 0.08 0.30 | 0.23 -0.38 -0.78 | 1.29 -0.62 -0.01 |
| O10 | -1.39 0.16 0.74 | -1.02 0.67 2.61 | 0.40 1.70 2.72 | 1.35 1.09 -0.46 | 0.14 -0.48 0.01 | -1.67 -1.26 0.64 |
| O11 | 1.86 -0.10 -0.70 | 1.59 -0.32 -2.08 | 0.13 -1.16 -2.35 | -0.92 -0.73 0.65 | 0.06 0.64 0.22 | 1.93 1.22 -0.66 |
| O12 | 1.38 -1.65 -0.41 | 0.01 -2.38 -0.98 | -0.25 -1.72 -0.73 | 0.33 -0.16 -0.28 | -0.27 0.41 0.80 | -0.90 0.78 0.15 |
| O13 | -0.09 -0.67 1.46 | 0.35 0.05 0.91 | 0.64 0.60 1.41 | -0.20 0.06 0.52 | 2.12 0.65 0.63 | 0.30 0.95 -0.94 |
| O14 | -3.04 1.54 -1.51 | 0.22 -0.98 -2.24 | 0.65 -0.95 -1.34 | -0.44 0.25 -0.63 | -1.26 1.73 -0.75 | 0.74 -1.06 -0.24 |
| O15 | -2.90 -0.44 0.68 | -0.28 -0.18 -0.56 | -0.67 -0.36 -0.04 | 1.02 0.74 0.19 | -0.86 0.06 0.40 | -1.80 -1.42 1.34 |
| O16 | 0.56 1.50 0.34 | -0.08 0.40 -1.60 | -0.56 -0.10 -1.12 | -1.36 -0.44 -0.52 | 1.05 0.94 0.05 | 1.68 1.54 -0.06 |
| O17 | 1.94 0.25 -0.07 | 1.54 0.69 -1.16 | 1.46 0.83 -2.58 | 1.03 -1.47 0.07 | -0.20 -0.08 0.40 | -1.12 1.33 -0.23 |
| O18 | -1.13 1.63 0.51 | -0.69 0.44 -2.27 | -0.15 0.33 -1.37 | 0.58 -0.25 -0.46 | -1.68 1.41 1.76 | -0.11 -0.67 1.07 |
| O19 | 0.50 0.71 -1.59 | -0.31 -0.21 -0.92 | -0.76 -0.74 -2.00 | 0.29 0.10 -0.63 | -2.14 -0.53 -0.77 | -0.12 -0.95 0.91 |
| O20 | 1.53 -1.94 -0.34 | 0.64 -0.24 2.21 | 0.31 -0.49 1.42 | -0.44 -0.05 0.60 | 1.70 -1.57 -1.72 | 0.35 0.46 -0.78 |
| O21 | -1.10 -0.85 -0.45 | 0.03 -0.37 1.53 | 0.12 1.46 1.48 | 0.83 0.90 0.28 | -1.20 -0.99 -0.29 | -1.83 -1.25 0.04 |
| O22 | -1.54 -0.30 0.15 | -0.92 -1.25 1.04 | -1.10 -1.40 2.64 | -0.68 1.14 -0.14 | 0.48 -0.05 -0.44 | 1.46 -1.54 0.32 |
| O23 | 2.76 -0.81 1.52 | -0.60 1.44 2.15 | -0.45 0.57 1.17 | 0.65 -0.61 0.83 | 0.97 -1.39 1.18 | -0.97 1.84 0.11 |
| O24 | 2.47 0.08 -0.29 | 0.34 -0.02 0.94 | 0.43 0.73 0.90 | -1.43 -0.80 0.36 | 0.75 -0.03 -0.11 | 1.66 1.17 -1.23 |
| Cr1 | -1.25 -0.25 0.46 | -0.69 1.06 0.65 | -0.52 0.87 1.59 | 0.85 0.82 0.19 | 0.25 -0.57 0.00 | -1.40 -1.39 0.64 |
| Cr2 | 1.05 0.33 -0.37 | 0.81 -0.90 -0.43 | 0.34 -0.21 -0.84 | -1.01 -0.50 -0.02 | -0.20 0.66 -0.03 | 1.38 1.38 -0.60 |
| Cr3 | 1.37 -0.84 0.54 | -0.09 -0.50 0.15 | -0.06 -0.24 -0.66 | 0.66 -0.67 0.45 | 0.46 -0.11 0.74 | -1.10 0.83 0.43 |
| Cr4 | 0.25 1.62 -0.64 | -0.07 0.52 0.07 | 0.18 -0.34 -0.70 | 0.36 -0.07 -0.07 | -0.95 0.39 -0.19 | 1.04 -0.56 0.30 |
| Cr5 | 0.02 -1.75 0.49 | 0.18 -0.49 0.01 | -0.22 0.45 -0.08 | -0.41 0.03 0.06 | 0.90 -0.40 0.09 | -0.91 0.52 -0.33 |
| Cr6 | -1.40 0.97 -0.55 | 0.00 0.20 -0.30 | 0.23 -0.24 0.68 | -0.50 0.43 -0.53 | -0.49 0.04 -0.74 | 1.14 -0.73 -0.46 |
| Cu1 | 0.11 -1.83 0.38 | -0.28 -0.83 -0.34 | 0.44 -1.33 -0.88 | -0.19 0.12 -0.99 | 0.33 0.32 -0.20 | -0.71 -0.16 0.02 |
| Pa1 | -0.22 -0.48 -0.34 | -0.24 -0.70 0.08 | 0.38 0.03 0.55 | 0.36 0.34 -0.02 | -0.93 0.23 0.78 | -0.35 -0.86 1.04 |
| Pa2 | 0.34 0.43 0.35 | 0.23 0.72 -0.10 | -0.51 0.01 -0.45 | -0.44 -0.30 0.10 | 0.95 -0.19 -0.70 | 0.58 0.78 -0.96 |

They add this to e, in C/m²:

```
 0.023  -0.113  -0.018  -0.014   0.057   0.069
-0.023   0.008  -0.043  -0.008   0.016   0.037
-0.076  -0.124   0.038   0.030   0.051  -0.019
```

So the whole tensor is:

```
 0.016  -0.117  -0.026  -0.004   0.053   0.017
-0.050   0.041  -0.045   0.005   0.014   0.014
-0.084  -0.065  -0.015  -0.006   0.056   0.011
```

Its largest entry has a size of 0.12 ± 0.01 C/m². Worked out again, it changes by 0.001 with every frequency raised by 0.12%, as the tests moved the first frozen mode, with its noise added in quadrature; by 0.001 with the Born charges raised by the program's estimate of their error. In quadrature those give 0.002. With the field's response in HSE06 instead it is 0.12 C/m², which the error bar leaves out.

The same shifts lower the elastic constants by ΛᵀΦ⁻¹Λ/V, from a mean of 307.5 GPa for C₁₁, C₂₂ and C₃₃ with the atoms held to 86.7. At zero field, in GPa, they are:

```
 84.6   36.7   41.0    4.8   -9.7    1.3
 36.7   69.0   22.4    1.3    2.3   -5.0
 41.0   22.4  106.4    6.1   -3.8   10.8
  4.8    1.3    6.1   31.8    9.8    9.1
 -9.7    2.3   -3.8    9.8   23.9    3.6
  1.3   -5.0   10.8    9.1    3.6   32.3
```

The response to a stress is d = e C⁻¹, in pC/N:

```
 2.04  -2.81  -0.23  -1.49   3.87   0.08
-1.01   1.33  -0.41   0.17  -0.19   0.79
-0.39  -0.92   0.35  -1.05   2.76   0.07
```

Over all directions, the largest longitudinal coefficient, the charge on two faces for a force across them, is 3.3 ± 0.2 pC/N, along (0.83, -0.12, 0.54). Worked out again, it changes by 0.14 with every frequency raised by 0.12%, as the tests moved the first frozen mode, with its noise added in quadrature; by 0.04 with the Born charges raised by the program's estimate of their error. In quadrature those give 0.15. With the field's response in HSE06 instead it is 3.7 pC/N, which the error bar leaves out. The strained cells' mesh, cutoff and step weren't tested, and aren't in these error bars. In Kelvin's form, which doubles the shear constants, the lowest eigenvalue of the elastic constants is 24.8 GPa.

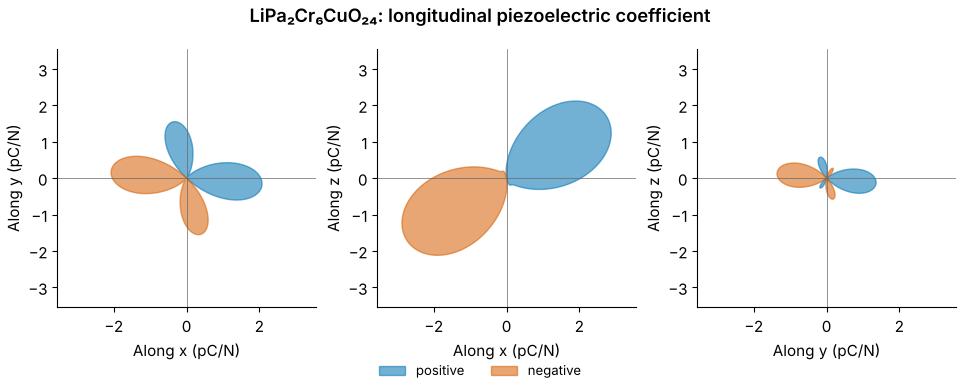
The longitudinal piezoelectric coefficient of polymorph S134 of LiPa2Cr6CuO24 in the three Cartesian planes. The distance from the centre is its size along that direction, and the colour its sign. A plane that looks empty has almost none.

## Polarisation

The point group 1 is polar. A polarisation has a meaning only against a non-polar reference, and the nearest centrosymmetric arrangement that was found in this cell needs an atom to move by 1.63 Å, so none is given.

## Second harmonics

Third-order perturbation theory in r²SCAN gives the electrons' static second-order susceptibility, half of which is the second-harmonic tensor. In pm/V, with the harmonic's polarisation as rows and the pump's pairs xx, yy, zz, yz, xz and xy as columns, it returned the susceptibility:

```
  28.4448   -14.3281    -5.7740   -14.4960    12.0010    53.5807
  53.5807  -131.1611    75.6854   -28.0124   -14.4960   -14.3281
  12.0010   -28.0124   -49.0826    75.6854    -5.7740   -14.4960
```

Halved and averaged over the symmetry, that is:

```
 14.222   -7.164   -2.887   -7.248    6.000   26.790
 26.790  -65.581   37.843  -14.006   -7.248   -7.164
  6.000  -14.006  -24.541   37.843   -2.887   -7.248
```

The largest static second-harmonic coefficient is d₂₂ = -65.6 ± 1.1 pm/V, and the root mean square for a powder is 39.8. That error bar is the program's own bound. These are the limits at long wavelength. The indices' dispersion, which decides whether the phases can be matched, isn't included.

The error bars are numerical, and rounded up. They leave out the functional's own error, which is usually the larger, and all effects of temperature.

```
Our DFT code, r²SCAN+rVV10, the stress and forces of a strained cell: 34 atoms (P1 at rest), 7×5×5 k-points, 500 eV, 25 s (median of 12 runs) on one NVIDIA GB200 GPU
```

## Limits

All values are at 0 K, for a single domain.
